# The orderings of BaMgZnCd2O5 on framework F2

The nominal charges in BaMgZnCd2O5 are Ba +2, Mg +2, Zn +2, Cd +2 and O -2. This lists ways in which its elements can be arranged on one framework, each relaxed, atoms and cell together. These energies come from a learned interatomic potential, not from DFT, and are for static structures at zero pressure.

Framework F2 was taken from state S40. In its cell of 40 atoms, Mg, Zn and Cd share sites, which gives 900900 arrangements. With the shared sites taken as alike it has space group Amm2, and 4 symmetry operations map the cell on itself. 1303 distinct ones were relaxed. A lattice cluster expansion proposed most of them, by importance sampling, but every energy is the potential's own. In 1 the atoms left the framework as they relaxed.

The mean cell, in Å and degrees: a 5.648, b 5.644, c 17.671, α 93.4, β 93.4, γ 104.3
Its other atoms, in fractional coordinates:
Ba 0.609 0.110 0.434
Ba 0.186 0.188 0.750
Ba 0.109 0.610 0.434
Ba 0.687 0.688 0.750
O 0.329 0.829 0.310
O 0.607 0.609 0.433
O 0.282 0.785 0.133
O 0.816 0.813 0.239
O 0.484 0.983 0.939
O 0.762 0.768 0.062
O 0.687 0.189 0.751
O 0.967 0.967 0.875
O 0.392 0.891 0.559
O 0.904 0.904 0.623
O 0.829 0.332 0.310
O 0.106 0.108 0.431
O 0.780 0.281 0.134
O 0.310 0.316 0.240
O 0.982 0.485 0.939
O 0.263 0.262 0.063
O 0.188 0.688 0.752
O 0.468 0.469 0.875
O 0.887 0.392 0.559
O 0.407 0.409 0.623
The shared sites:
1 0.579 0.581 0.315
2 0.561 0.063 0.236
3 0.531 0.532 0.135
4 0.515 0.013 0.059
5 0.735 0.735 0.944
6 0.715 0.217 0.871
7 0.657 0.159 0.632
8 0.138 0.139 0.552
9 0.080 0.080 0.314
10 0.062 0.562 0.238
11 0.032 0.032 0.135
12 0.012 0.514 0.060
13 0.234 0.235 0.944
14 0.217 0.717 0.871
15 0.158 0.659 0.632
16 0.638 0.639 0.552

Each line gives the elements on the shared sites in that order, the space group before relaxing if it isn't P1, the number of arrangements that symmetry makes the same as this one, the relaxed volume in Å³/atom, and the energy in meV per atom above the lowest state of BaMgZnCd2O5 that the search found. These are the 100 lowest of the 1303, in no order.

Mg Zn Zn Mg Cd Cd Cd Cd Mg Zn Zn Mg Cd Cd Cd Cd, Amm2, ×1, 13.87, +6.8
Cd Mg Mg Mg Cd Cd Cd Cd Zn Zn Mg Zn Cd Cd Cd Zn, ×4, 13.85, +11.1
Zn Mg Zn Zn Cd Cd Cd Cd Mg Zn Mg Mg Cd Cd Cd Cd, ×4, 13.86, +6.3
Cd Mg Mg Mg Cd Cd Cd Cd Mg Zn Zn Zn Cd Cd Cd Zn, ×4, 13.86, +10.7
Cd Zn Mg Mg Cd Cd Zn Cd Mg Zn Mg Zn Cd Cd Cd Cd, ×4, 13.84, +12.1
Cd Zn Mg Mg Zn Cd Cd Cd Zn Mg Zn Mg Cd Cd Cd Cd, ×4, 13.86, +11.2
Cd Cd Mg Mg Cd Mg Cd Cd Zn Zn Zn Zn Mg Cd Cd Cd, ×4, 13.85, +10.4
Zn Zn Zn Mg Cd Cd Cd Mg Cd Zn Mg Mg Cd Cd Cd Cd, Cm, ×2, 13.83, +12.4
Zn Zn Cd Mg Cd Cd Cd Cd Mg Zn Mg Mg Zn Cd Cd Cd, Cm, ×2, 13.86, +12.5
Cd Zn Mg Zn Cd Cd Cd Cd Mg Mg Mg Zn Cd Cd Cd Zn, ×4, 13.83, +11.8
Cd Mg Zn Zn Mg Cd Cd Cd Mg Zn Zn Mg Cd Cd Cd Cd, ×4, 13.88, +11.6
Mg Zn Mg Mg Cd Cd Cd Zn Cd Zn Mg Zn Cd Cd Cd Cd, ×4, 13.83, +9.6
Mg Cd Zn Mg Cd Cd Cd Zn Cd Mg Mg Zn Cd Cd Zn Cd, ×4, 13.83, +11.8
Mg Zn Zn Zn Cd Cd Cd Cd Mg Zn Mg Mg Cd Cd Cd Cd, ×4, 13.87, +5.7
Zn Mg Zn Mg Cd Cd Cd Cd Mg Zn Zn Mg Cd Cd Cd Cd, ×4, 13.86, +7.4
Cd Cd Cd Cd Zn Zn Mg Zn Cd Cd Cd Cd Zn Mg Mg Mg, ×4, 13.41, +11.7
Mg Zn Zn Mg Cd Cd Cd Cd Cd Zn Mg Zn Mg Cd Cd Cd, ×4, 13.86, +9.0
Zn Zn Mg Mg Cd Cd Cd Cd Cd Cd Mg Zn Mg Zn Cd Cd, ×4, 13.84, +10.7
Cd Zn Zn Mg Mg Zn Cd Cd Cd Cd Mg Cd Zn Mg Cd Cd, ×4, 13.88, +12.1
Zn Zn Mg Zn Cd Cd Cd Cd Mg Zn Mg Mg Cd Cd Cd Cd, ×4, 13.81, +6.1
Mg Cd Zn Zn Mg Cd Cd Cd Zn Zn Mg Mg Cd Cd Cd Cd, ×4, 13.88, +11.6
Mg Zn Mg Zn Cd Cd Cd Cd Zn Mg Zn Mg Cd Cd Cd Cd, ×4, 13.84, +7.0
Cd Cd Mg Zn Cd Cd Cd Cd Mg Zn Mg Zn Zn Mg Cd Cd, ×4, 13.84, +12.1
Cd Zn Mg Mg Cd Cd Cd Cd Mg Zn Zn Mg Cd Cd Zn Cd, ×4, 13.84, +12.3
Zn Zn Mg Mg Cd Cd Cd Cd Mg Zn Zn Mg Cd Cd Cd Cd, Cm, ×2, 13.86, +4.9
Zn Zn Mg Mg Cd Cd Cd Cd Cd Mg Mg Zn Zn Cd Cd Cd, ×4, 13.86, +10.8
Zn Zn Mg Mg Cd Cd Cd Cd Zn Zn Mg Mg Cd Cd Cd Cd, Amm2, ×1, 13.85, +5.7
Mg Zn Zn Mg Mg Cd Cd Cd Cd Mg Zn Zn Cd Cd Cd Cd, ×4, 13.88, +11.0
Cd Zn Zn Mg Zn Cd Cd Cd Mg Zn Mg Mg Cd Cd Cd Cd, Cm, ×2, 13.84, +9.5
Cd Zn Mg Zn Mg Cd Cd Cd Zn Mg Zn Mg Cd Cd Cd Cd, ×4, 13.87, +10.5
Cd Cd Mg Mg Zn Cd Cd Cd Mg Zn Zn Zn Cd Mg Cd Cd, ×4, 13.85, +11.8
Zn Cd Zn Mg Mg Zn Cd Cd Cd Zn Mg Mg Cd Cd Cd Cd, ×4, 13.84, +11.9
Cd Cd Zn Mg Zn Zn Cd Cd Cd Mg Mg Mg Zn Cd Cd Cd, ×4, 13.86, +9.5
Zn Mg Mg Mg Zn Cd Cd Cd Cd Zn Mg Zn Cd Cd Cd Cd, ×4, 13.86, +10.0
Mg Zn Cd Zn Mg Cd Cd Cd Zn Zn Mg Mg Cd Cd Cd Cd, ×4, 13.87, +11.9
Cd Cd Zn Mg Mg Zn Cd Cd Cd Cd Mg Mg Zn Zn Cd Cd, Cm, ×2, 13.85, +6.9
Zn Zn Mg Zn Cd Cd Cd Cd Zn Mg Mg Mg Cd Cd Cd Cd, Cm, ×2, 13.85, +6.9
Zn Mg Mg Zn Cd Cd Cd Cd Zn Zn Mg Mg Cd Cd Cd Cd, Cm, ×2, 13.85, +6.9
Cd Cd Zn Mg Zn Mg Cd Cd Cd Zn Zn Mg Mg Cd Cd Cd, ×4, 13.85, +11.8
Cd Cd Zn Zn Mg Mg Cd Zn Cd Cd Mg Mg Cd Cd Zn Cd, ×4, 13.84, +11.3
Zn Zn Mg Mg Cd Cd Cd Cd Zn Mg Zn Mg Cd Cd Cd Cd, ×4, 13.84, +6.9
Cd Zn Zn Mg Cd Cd Cd Cd Mg Zn Mg Mg Zn Cd Cd Cd, Cm, ×2, 13.84, +9.0
Mg Mg Zn Zn Cd Cd Cd Cd Zn Zn Mg Mg Cd Cd Cd Cd, ×4, 13.85, +7.0
Mg Mg Zn Zn Cd Cd Cd Cd Mg Zn Zn Mg Cd Cd Cd Cd, Cm, ×2, 13.87, +8.4
Zn Zn Zn Mg Cd Cd Cd Cd Mg Zn Mg Mg Cd Cd Cd Cd, Cm, ×2, 13.86, +4.9
Cd Cd Zn Mg Zn Zn Cd Cd Cd Cd Mg Mg Mg Zn Cd Cd, Cm, ×2, 13.85, +7.0
Mg Zn Mg Cd Cd Mg Cd Cd Zn Zn Zn Mg Cd Cd Cd Cd, ×4, 13.86, +12.6
Cd Zn Mg Mg Zn Cd Cd Cd Zn Zn Mg Mg Cd Cd Cd Cd, Cm, ×2, 13.84, +10.0
Mg Mg Zn Mg Cd Cd Cd Cd Cd Zn Zn Zn Mg Cd Cd Cd, ×4, 13.88, +11.6
Zn Zn Cd Mg Zn Cd Cd Cd Mg Zn Mg Mg Cd Cd Cd Cd, Cm, ×2, 13.86, +12.1
Mg Cd Zn Mg Zn Zn Cd Cd Cd Zn Mg Mg Cd Cd Cd Cd, ×4, 13.85, +11.5
Cd Cd Cd Cd Mg Mg Zn Zn Cd Cd Cd Cd Mg Mg Zn Zn, Amm2, ×1, 13.41, +5.5
Cd Zn Zn Mg Zn Zn Cd Cd Cd Cd Mg Mg Mg Cd Cd Cd, ×4, 13.86, +10.0
Cd Zn Mg Mg Cd Cd Cd Cd Zn Zn Zn Mg Mg Cd Cd Cd, Cm, ×2, 13.84, +9.1
Zn Mg Zn Mg Cd Cd Cd Cd Zn Mg Zn Mg Cd Cd Cd Cd, Amm2, ×1, 13.84, +10.6
Cd Cd Mg Mg Cd Cd Cd Cd Mg Mg Zn Zn Zn Zn Cd Cd, ×4, 13.84, +9.5
Cd Cd Zn Mg Mg Zn Cd Cd Cd Cd Zn Mg Zn Mg Cd Cd, ×4, 13.85, +8.1
Mg Mg Mg Zn Cd Cd Cd Zn Cd Zn Zn Mg Cd Cd Cd Cd, ×4, 13.85, +10.7
Zn Zn Mg Mg Cd Cd Cd Zn Cd Zn Mg Mg Cd Cd Cd Cd, Cm, ×2, 13.83, +10.2
Mg Mg Zn Mg Cd Cd Cd Cd Mg Zn Zn Zn Cd Cd Cd Cd, Cm, ×2, 13.87, +8.4
Mg Cd Zn Mg Zn Mg Cd Cd Cd Zn Mg Zn Cd Cd Cd Cd, ×4, 13.86, +10.1
Mg Zn Zn Zn Mg Cd Cd Cd Cd Cd Mg Mg Cd Zn Cd Cd, ×4, 13.85, +10.8
Zn Mg Zn Mg Cd Cd Cd Cd Zn Mg Mg Zn Cd Cd Cd Cd, ×4, 13.85, +9.4
Cd Cd Cd Cd Zn Mg Zn Zn Cd Cd Cd Cd Mg Zn Mg Mg, ×4, 13.41, +8.5
Zn Zn Zn Mg Cd Cd Cd Cd Cd Zn Mg Mg Mg Cd Cd Cd, Cm, ×2, 13.85, +9.9
Cd Zn Mg Zn Mg Mg Cd Cd Zn Cd Zn Mg Cd Cd Cd Cd, ×4, 13.84, +12.2
Cd Cd Mg Mg Cd Cd Zn Cd Mg Zn Mg Zn Cd Cd Cd Zn, ×4, 13.83, +12.0
Mg Cd Zn Zn Zn Cd Cd Cd Cd Mg Mg Mg Cd Zn Cd Cd, ×4, 13.83, +11.2
Cd Mg Mg Zn Mg Mg Cd Cd Cd Cd Zn Zn Zn Cd Cd Cd, ×4, 13.87, +11.0
Zn Cd Zn Mg Zn Cd Cd Cd Mg Mg Mg Zn Cd Cd Cd Cd, ×4, 13.87, +12.4
Cd Zn Mg Mg Cd Cd Cd Cd Mg Cd Zn Mg Cd Cd Zn Zn, ×4, 13.84, +11.5
Mg Zn Zn Mg Cd Cd Cd Cd Cd Zn Mg Mg Zn Cd Cd Cd, Cm, ×2, 13.85, +9.5
Cd Cd Mg Zn Cd Mg Cd Cd Mg Zn Zn Mg Zn Cd Cd Cd, ×4, 13.84, +11.8
Cd Cd Mg Zn Zn Zn Cd Cd Mg Mg Zn Mg Cd Cd Cd Cd, ×4, 13.86, +11.3
Zn Mg Mg Zn Cd Cd Cd Cd Mg Zn Mg Zn Cd Cd Cd Cd, ×4, 13.86, +8.1
Cd Zn Zn Mg Cd Cd Zn Cd Mg Zn Mg Mg Cd Cd Cd Cd, ×4, 13.84, +12.3
Mg Zn Zn Mg Cd Cd Cd Zn Cd Zn Mg Mg Cd Cd Cd Cd, Cm, ×2, 13.83, +9.7
Cd Cd Mg Zn Mg Cd Zn Cd Cd Cd Zn Mg Zn Mg Cd Cd, ×4, 13.86, +10.7
Mg Zn Mg Zn Cd Cd Cd Cd Mg Zn Mg Zn Cd Cd Cd Cd, Amm2, ×1, 13.81, +8.0
Zn Mg Mg Mg Cd Cd Cd Cd Mg Zn Zn Zn Cd Cd Cd Cd, ×4, 13.86, +6.3
Mg Zn Mg Zn Zn Cd Cd Cd Cd Zn Mg Mg Cd Cd Cd Cd, ×4, 13.86, +8.6
Cd Mg Mg Mg Zn Mg Cd Cd Cd Cd Zn Zn Cd Zn Cd Cd, ×4, 13.88, +11.9
Mg Mg Zn Mg Cd Cd Cd Zn Cd Zn Zn Mg Cd Cd Cd Cd, ×4, 13.85, +12.0
Cd Zn Mg Mg Cd Cd Cd Cd Mg Zn Mg Zn Cd Cd Zn Cd, ×4, 13.84, +12.1
Mg Cd Zn Mg Cd Cd Cd Cd Cd Zn Zn Zn Mg Mg Cd Cd, ×4, 13.85, +12.6
Cd Zn Mg Mg Cd Cd Cd Cd Mg Zn Zn Zn Cd Cd Cd Mg, ×4, 13.85, +11.7
Mg Mg Mg Zn Zn Cd Cd Cd Cd Zn Zn Mg Cd Cd Cd Cd, ×4, 13.87, +9.7
Mg Mg Zn Zn Cd Cd Cd Zn Cd Cd Mg Mg Cd Cd Zn Cd, ×4, 13.84, +11.5
Cd Cd Zn Mg Zn Zn Cd Cd Cd Cd Mg Mg Zn Mg Cd Cd, ×4, 13.87, +5.3
Mg Zn Zn Zn Mg Cd Cd Cd Cd Mg Zn Mg Cd Cd Cd Cd, ×4, 13.88, +11.0
Mg Zn Mg Zn Cd Cd Cd Cd Mg Mg Zn Zn Cd Cd Cd Cd, ×4, 13.86, +9.0
Cd Mg Mg Zn Cd Cd Cd Cd Zn Zn Mg Mg Cd Cd Cd Zn, ×4, 13.86, +11.1
Cd Cd Mg Mg Zn Zn Cd Cd Mg Zn Zn Mg Cd Cd Cd Cd, ×4, 13.85, +12.2
Mg Zn Mg Mg Cd Cd Cd Zn Cd Zn Zn Mg Cd Cd Cd Cd, Cm, ×2, 13.83, +9.7
Cd Mg Mg Zn Cd Cd Cd Cd Mg Zn Zn Mg Cd Cd Cd Zn, ×4, 13.86, +10.7
Cd Zn Mg Mg Cd Cd Cd Cd Zn Mg Zn Mg Cd Cd Cd Zn, ×4, 13.86, +11.2
Zn Mg Zn Mg Zn Cd Cd Cd Cd Zn Mg Mg Cd Cd Cd Cd, ×4, 13.86, +10.4
Zn Zn Mg Mg Cd Cd Cd Zn Cd Mg Zn Mg Cd Cd Cd Cd, ×4, 13.85, +11.2
Mg Zn Zn Mg Cd Cd Cd Cd Cd Mg Zn Mg Zn Cd Cd Cd, ×4, 13.86, +11.9
Cd Zn Zn Mg Mg Cd Cd Cd Zn Mg Mg Zn Cd Cd Cd Cd, ×4, 13.87, +10.5

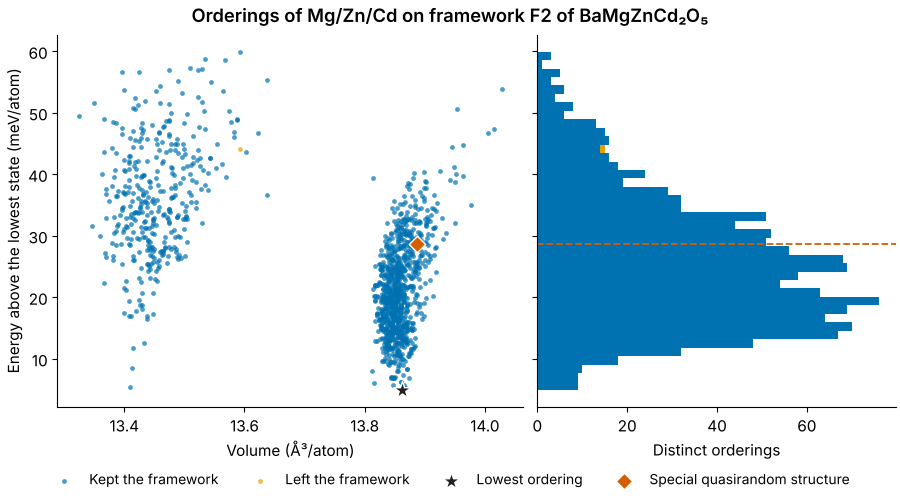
A sample of 1,303 orderings of Mg/Zn/Cd in the 40-atom cell of framework F2, weighted towards low energies, lies from +4.9 to +60.0 meV/atom once relaxed. The special quasirandom structure lies at +28.6. In 1 the atoms left the framework.
